# Inelastic neutron scattering: AlAsXeO5, polymorph S17

The nominal charges in AlAsXeO5 are Al +3, As +5, Xe +2 and O -2.

The phonons here are calculated in the learned interatomic potential that was used for the structure search.

A neutron that creates a phonon loses that phonon's energy, so the scattering at each momentum transfer Q maps the spectrum. For one mode of angular frequency ω and eigenvector e, the strength is |Σ b·exp(−Q·U·Q/2)·(Q·e)/√m|²·(n + 1)·ħ/(2ω). Σ runs over the primitive cell's N atoms, b is the natural element's coherent scattering length in pymatgen's table, U the atom's mean square displacement, m its mass and n the mode's occupation. The dynamical matrix is taken at Q with the atoms' positions in its phases, so e already holds the phase factor through which the atoms interfere. S(Q, E) is the sum of the strengths in an energy bin, averaged over the directions of Q, and divided by N and by the bin's width. Modes under 0.1 THz are left out.

## Polymorph S17

The phonons are the learned potential's, from a supercell of 2176 atoms. In each of 40 shells of Q, 0.25 1/Å thick, 100 vectors were drawn at random. The table gives S(Q, E) in thousandths of fm² per meV and atom, averaged over ranges of Q in 1/Å. Empty rows are skipped. Below the optical modes the scattering comes from few of the vectors, and is the least sure. Warming fills the low modes, but its thermal factor also weakens every one-phonon line, so the warm spectrum can lie under the cold one at high energies.

| Energy (meV) | 20 K, Q 0 to 2 | 20 K, Q 2 to 4 | 20 K, Q 4 to 6 | 20 K, Q 6 to 8 | 20 K, Q 8 to 10 | 300 K, Q 2 to 10 |
| --- | --- | --- | --- | --- | --- | --- |
| 0.0 to 2.6 | 10.5 | 59.0 | 125.8 | 186.5 | 234.3 | 214.2 |
| 2.6 to 5.2 | 6.7 | 50.3 | 120.2 | 182.1 | 247.6 | 222.3 |
| 5.2 to 7.8 | 2.2 | 18.2 | 63.3 | 86.6 | 132.8 | 153.9 |
| 7.8 to 10.3 | 6.9 | 33.0 | 130.0 | 226.7 | 255.6 | 177.3 |
| 10.3 to 12.9 | 5.1 | 37.3 | 100.4 | 153.9 | 226.9 | 151.2 |
| 12.9 to 15.5 | 11.3 | 80.2 | 214.0 | 317.7 | 419.0 | 198.8 |
| 15.5 to 18.1 | 6.6 | 41.7 | 106.6 | 186.7 | 232.9 | 142.7 |
| 18.1 to 20.7 | 1.9 | 15.7 | 47.4 | 80.8 | 116.3 | 59.6 |
| 20.7 to 23.3 | 0.6 | 5.7 | 16.6 | 29.5 | 43.0 | 20.8 |
| 23.3 to 25.9 | 1.0 | 12.2 | 31.0 | 51.1 | 75.6 | 33.9 |
| 25.9 to 28.5 | 1.2 | 8.2 | 26.7 | 40.2 | 50.1 | 24.0 |
| 28.5 to 31.0 | 1.2 | 6.5 | 21.1 | 33.8 | 51.8 | 20.0 |
| 31.0 to 33.6 | 0.1 | 0.8 | 0.9 | 3.4 | 3.1 | 1.4 |
| 33.6 to 36.2 | 0.6 | 4.5 | 12.7 | 19.2 | 28.4 | 10.3 |
| 36.2 to 38.8 | 1.1 | 7.9 | 21.8 | 35.3 | 50.1 | 18.1 |
| 38.8 to 41.4 | 1.7 | 12.1 | 33.6 | 52.9 | 90.1 | 28.9 |
| 41.4 to 44.0 | 2.1 | 11.2 | 30.0 | 52.7 | 76.5 | 25.8 |
| 44.0 to 46.6 | 1.4 | 8.0 | 20.1 | 36.3 | 52.2 | 17.6 |
| 46.6 to 49.1 | 1.6 | 6.3 | 16.3 | 24.6 | 38.5 | 12.6 |
| 49.1 to 51.7 | 0.6 | 3.0 | 5.5 | 11.2 | 16.3 | 5.1 |
| 51.7 to 54.3 | 0.1 | 0.7 | 1.6 | 2.9 | 4.5 | 1.5 |
| 54.3 to 56.9 | 0.3 | 2.0 | 6.3 | 9.7 | 16.4 | 5.1 |
| 56.9 to 59.5 | 0.0 | 0.0 | 0.0 | 0.1 | 0.1 | 0.0 |
| 64.7 to 67.3 | 0.4 | 2.4 | 5.8 | 11.3 | 16.5 | 5.0 |
| 67.3 to 69.8 | 0.1 | 0.6 | 1.4 | 2.7 | 5.6 | 1.4 |
| 69.8 to 72.4 | 0.1 | 1.1 | 2.5 | 4.6 | 7.6 | 2.2 |
| 72.4 to 75.0 | 0.4 | 2.3 | 5.8 | 11.3 | 14.3 | 4.8 |
| 75.0 to 77.6 | 0.8 | 6.3 | 12.4 | 26.3 | 36.2 | 11.8 |
| 77.6 to 80.2 | 0.0 | 0.8 | 1.8 | 2.2 | 4.3 | 1.2 |
| 80.2 to 82.8 | 0.0 | 0.1 | 0.1 | 0.6 | 0.4 | 0.2 |
| 119.0 to 121.6 | 0.3 | 5.8 | 12.5 | 24.2 | 34.3 | 11.3 |
| 121.6 to 124.2 | 0.3 | 2.3 | 5.1 | 10.2 | 13.6 | 4.4 |
| 124.2 to 126.7 | 0.3 | 2.4 | 5.5 | 11.8 | 16.1 | 4.8 |
| 126.7 to 129.3 | 0.0 | 0.2 | 0.7 | 0.9 | 1.6 | 0.5 |
| 129.3 to 131.9 | 0.8 | 3.4 | 7.7 | 14.5 | 20.1 | 6.7 |
| 131.9 to 134.5 | 1.0 | 3.2 | 6.9 | 13.6 | 20.4 | 6.2 |
| 134.5 to 137.1 | 0.4 | 1.8 | 3.6 | 8.2 | 10.4 | 3.2 |
| 137.1 to 139.7 | 0.1 | 0.6 | 1.3 | 2.9 | 3.4 | 1.1 |
| 139.7 to 142.3 | 0.0 | 0.1 | 0.1 | 0.5 | 0.6 | 0.2 |
| 194.0 to 196.6 | 0.2 | 2.5 | 3.3 | 4.8 | 8.8 | 1.1 |

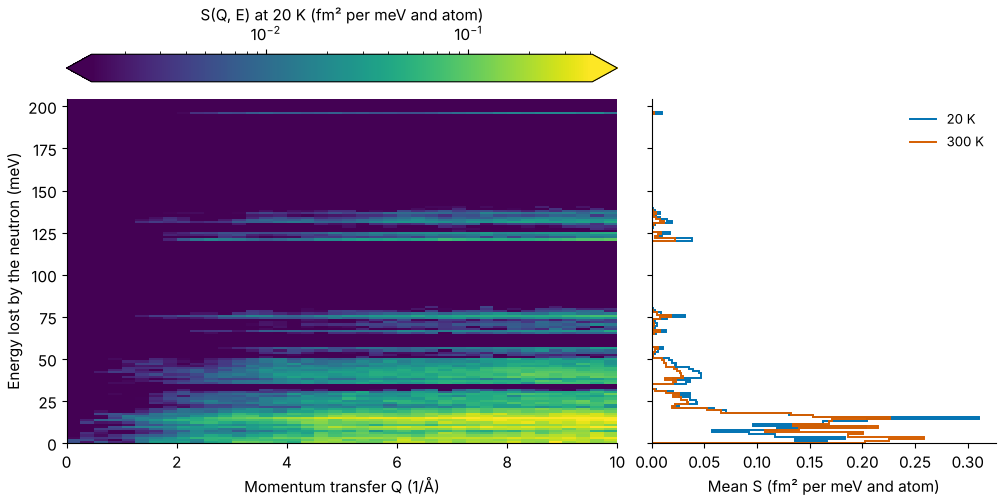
The coherent one-phonon scattering by a powder of S17 at 20 K (left, on a logarithmic scale), and its mean over Q from 2 to 10 1/Å at two temperatures (right). The speckle comes from sampling 100 vectors in each shell of Q.

These are the peaks of the mean spectrum at 20 K. A peak is a bin, 1.29 meV wide, that stands over three combined standard errors above the dip between it and any higher one. The search starts after the first bin that lies wholly above 0.1 THz, and at most the ten highest are listed.

| Energy (meV) | THz | S (fm² per meV and atom) | Standard error of S over ten batches of directions |
| --- | --- | --- | --- |
| 3.2 | 0.78 | 0.1832 | ±0.0047 |
| 9.7 | 2.35 | 0.2032 | ±0.0083 |
| 14.9 | 3.60 | 0.3111 | ±0.0036 |
| 23.9 | 5.79 | 0.0432 | ±0.0022 |
| 29.1 | 7.04 | 0.0361 | ±0.0026 |
| 36.9 | 8.91 | 0.0369 | ±0.0009 |
| 39.4 | 9.54 | 0.0473 | ±0.0010 |
| 75.7 | 18.29 | 0.0317 | ±0.0008 |
| 120.9 | 29.24 | 0.0384 | ±0.0011 |
| 131.3 | 31.74 | 0.0196 | ±0.0005 |

## Limits

As a test, six supercells were drawn from the harmonic phonons' own distribution of displacements, with zero-point motion. This is the rms force that the harmonic constants miss in them, as a share of the whole, at the first of 100, 300 and 600 K where it passes 40%. The test's supercell is smaller than the phonons', and has harmonic constants of its own. A large share need not shift an element's mean frequency much.

| T (K) | All atoms of S17 | O | Al | As | Xe |
| --- | --- | --- | --- | --- | --- |
| 300 | 52% | 60% | 23% | 22% | 68% |

The bars cover the sampling alone. Incoherent scattering, absorption, scattering by several phonons and the modes' widths are left out, as is which Q and E an instrument can reach. For these phonons DFT's structure of S17 was relaxed afresh in the learned potential, which changed it by −0.3% in volume and up to 0.57 Å in an atom's place. The phonons are those of the result, which can differ from the search's structure too. With the force constants interpolated between the supercell's own wave vectors, S17 has imaginary modes down to 0.27i THz, which are left out of any sum that meets them. At q = (1/2, 0, 0) in the conventional cell's reciprocal axes, interpolation gives 0.27i THz, and a supercell that holds that wave vector gives 0.27i THz. So the potential has a weak instability there, and values that hang on the lowest modes are unsure. In S17 52% of the rms force at 300 K isn't harmonic, so its values at that temperature and above are rough. No separate long-range electric term is added to the phonons, so the splitting of longitudinal from transverse optical modes is missing at Γ and rough near it. The potential has no spins, and magnetic scattering is left out.
